# The orderings of KRb3Ca6Au2F18 on framework F1

The nominal charges in KRb3Ca6Au2F18 are K +1, Rb +1, Ca +2, Au +1 and F -1. This lists ways in which its elements can be arranged on one framework, each relaxed, atoms and cell together. These energies come from a learned interatomic potential, not from DFT, and are for static structures at zero pressure.

Framework F1 was taken from state S2. In its cell of 60 atoms, K, Rb and Au share sites, which gives 13860 arrangements. With the shared sites taken as alike it has space group P1, and 1 symmetry operations map the cell on itself. 1560 distinct ones were relaxed. A lattice cluster expansion proposed most of them, by importance sampling, but every energy is the potential's own. In 1489 the atoms left the framework as they relaxed. Most random orderings don't keep this framework.

The mean cell, in Å and degrees: a 3.551, b 12.183, c 22.484, α 89.8, β 89.8, γ 88.6
Its other atoms, in fractional coordinates:
Ca 0.319 0.236 0.705
Ca 0.784 0.988 0.775
Ca 0.790 0.513 0.780
Ca 0.280 0.749 0.857
Ca 0.739 0.714 0.522
Ca 0.266 0.736 0.690
Ca 0.209 0.225 0.202
Ca 0.733 0.946 0.279
Ca 0.742 0.469 0.275
Ca 0.241 0.708 0.357
Ca 0.780 0.739 0.024
Ca 0.255 0.721 0.190
F 0.760 0.535 0.529
F 0.647 0.901 0.521
F 0.777 0.607 0.685
F 0.774 0.865 0.870
F 0.280 0.041 0.832
F 0.754 0.845 0.673
F 0.281 0.746 0.961
F 0.783 0.413 0.869
F 0.295 0.050 0.710
F 0.817 0.329 0.666
F 0.281 0.629 0.774
F 0.804 0.192 0.766
F 0.299 0.402 0.761
F 0.781 0.172 0.952
F 0.535 0.162 0.603
F 0.269 0.848 0.771
F 0.241 0.721 0.587
F 0.787 0.635 0.861
F 0.851 0.551 0.029
F 0.762 0.918 0.030
F 0.766 0.611 0.173
F 0.734 0.823 0.360
F 0.733 0.054 0.364
F 0.745 0.849 0.184
F 0.239 0.707 0.460
F 0.242 0.411 0.331
F 0.224 0.056 0.257
F 0.711 0.133 0.162
F 0.251 0.608 0.271
F 0.723 0.263 0.265
F 0.243 0.410 0.210
F 0.738 0.276 0.441
F 0.948 0.317 0.107
F 0.241 0.829 0.274
F 0.278 0.733 0.088
F 0.747 0.591 0.369
The shared sites:
1 0.271 0.990 0.945
2 0.639 0.216 0.522
3 0.818 0.476 0.950
4 0.294 0.248 0.863
5 0.122 0.983 0.602
6 0.283 0.475 0.615
7 0.689 0.984 0.445
8 0.863 0.247 0.029
9 0.251 0.462 0.444
10 0.225 0.210 0.356
11 0.241 0.983 0.115
12 0.372 0.482 0.107

Each line gives the elements on the shared sites in that order, the space group before relaxing if it isn't P1, the number of arrangements that symmetry makes the same as this one, the relaxed volume in Å³/atom, and the energy in meV per atom above the lowest state of KRb3Ca6Au2F18 that the search found. These are the 100 lowest of the 1560, in no order.

Au Au Rb K Rb Rb Au Au Rb Rb Rb K, ×1, 16.20, +8.0, left the framework
K Au Au Rb Rb Rb K Au Rb Rb Au Rb, ×1, 16.25, +7.9, left the framework
K Au Au Rb K Rb Rb Au Rb Rb Au Rb, ×1, 16.22, +7.1, left the framework
Rb Au Au K Rb Rb Rb Au Au Rb Rb K, ×1, 16.20, +7.8, left the framework
K Au Au Rb Rb Rb Au Au Rb Rb Rb K, ×1, 16.23, +0.4
Au Au Rb Rb Rb Rb Au Au Rb K Rb K, ×1, 16.17, +8.0, left the framework
K Au Rb Rb Rb Rb Au Au Rb K Rb Au, ×1, 16.13, +8.1, left the framework
Rb Au Au K Rb Rb Rb Au Rb Au Rb K, ×1, 16.12, +6.1, left the framework
Rb Au Au Rb Rb Rb Rb Au Au K Rb K, ×1, 16.19, +8.1, left the framework
Rb Au K Rb K Rb Au Au Rb Rb Au Rb, ×1, 16.19, +8.0, left the framework
Rb Au Au K K Rb Au Au Rb Rb Rb Rb, ×1, 16.21, +0.1
Rb Au Au Rb Rb Rb Rb Au Rb K Au K, ×1, 16.18, +7.4, left the framework
Rb Au Au Rb K Rb Rb Au K Rb Au Rb, ×1, 16.21, +7.6, left the framework
Rb Au Rb K Rb Rb Au Au Rb K Au Rb, ×1, 16.15, +7.8, left the framework
Rb Au Au K Rb Au Rb Au Rb Rb Rb K, ×1, 16.16, +7.6, left the framework
Rb Au Au Rb K Rb Au Au Rb Rb K Rb, ×1, 16.23, +0.9
Rb Au Au Rb Rb K Au Au Rb Rb Rb K, ×1, 16.23, +0.9
Rb Au Au Rb Rb Rb Au Au K Rb Rb K, ×1, 16.23, +0.5
Rb Au Rb K Rb Au Au Au Rb K Rb Rb, ×1, 16.18, +6.8, left the framework
Rb Au Au K Rb Rb Rb Au Rb Rb Au K, ×1, 16.19, +7.0, left the framework
Rb Au Au Rb K Rb Au Au Rb K Rb Rb, ×1, 16.21, +0.1
Rb Au Au Rb Au Rb Rb Au K Rb Rb K, ×1, 16.14, +7.8, left the framework
K Au Au Rb K Rb Rb Au Au Rb Rb Rb, ×1, 16.19, +8.1, left the framework
Rb Au Au Rb Rb Au Rb Au Rb K Rb K, ×1, 16.15, +7.5, left the framework
Rb Au Rb Rb K Rb Au Au Rb K Rb Au, ×1, 16.12, +7.3, left the framework
Rb Au Au Rb Rb K Au Au Rb Rb K Rb, ×1, 16.26, +1.9
Rb Au Rb K Rb Au Au Au Rb Rb Rb K, ×1, 16.20, +6.9, left the framework
Rb Au Au Rb K Rb Au Au Rb Rb Rb K, ×1, 16.21, 0.0
Rb Au Au K Rb Rb Rb Au Rb K Au Rb, ×1, 16.18, +6.8, left the framework
Rb Au Au Rb Rb Rb Au Au K K Rb Rb, ×1, 16.23, +0.7
Rb Au Au K Rb K Au Au Rb Rb Rb Rb, ×1, 16.23, +1.1
Rb Au Au Rb Au Rb Rb Au K K Rb Rb, ×1, 16.15, +8.0, left the framework
Rb Au Rb Rb K Au Au Au K Rb Rb Rb, ×1, 16.21, +7.6, left the framework
Rb Au Au K Rb Rb Au Au K Rb Rb Rb, ×1, 16.23, +0.5
Rb Au Rb Rb Rb Au Au Au Rb K Rb K, ×1, 16.19, +6.5, left the framework
Rb Au Au Rb K Rb K Au Rb Rb Au Rb, ×1, 16.24, +7.9, left the framework
Rb Au Rb K K Rb Au Au Rb Rb Rb Au, ×1, 16.11, +7.1, left the framework
Rb Au Au Rb Rb K Au Au Rb K Rb Rb, ×1, 16.23, +1.0
Rb Au Rb Au Rb Rb Au Au Rb K Rb K, ×1, 16.12, +7.6, left the framework
Rb Au Au Rb Rb Rb Au Au K Rb K Rb, ×1, 16.25, +1.3
Rb Au Au K Rb Au Rb Au Rb K Rb Rb, ×1, 16.15, +7.7, left the framework
K Au Au Rb Rb Rb Au Au Rb K Rb Rb, ×1, 16.23, +0.5
K Au Au K Rb Rb Au Au Rb Rb Rb Rb, ×1, 16.24, +0.7
Rb Au K Rb Rb Au Au Au K Rb Rb Rb, ×1, 16.25, +7.9, left the framework
K Au Au Rb Rb Rb Au Au Rb Rb K Rb, ×1, 16.25, +1.6
Rb Au Au Rb Au Rb Rb Au Rb K Rb K, ×1, 16.12, +7.1, left the framework
K Au Au Rb Rb Rb Rb Au Au Rb Rb K, ×1, 16.22, +8.1, left the framework
Rb Au Au Rb Rb Rb Au Au Rb K Rb K, ×1, 16.21, +0.1
Rb Au Au K K Rb Rb Au Rb Rb Au Rb, ×1, 16.19, +6.5, left the framework
Rb Au Au Rb K Rb Au Au K Rb Rb Rb, ×1, 16.23, +0.4
Rb Au Rb K Rb Au Au Au K Rb Rb Rb, ×1, 16.21, +7.4, left the framework
Rb Au Au K Rb Rb K Au Rb Rb Au Rb, ×1, 16.22, +7.5, left the framework
Rb Au Au Rb Rb Rb Au Au Rb Rb K K, ×1, 16.22, +1.1
Rb Au Au Rb K K Au Au Rb Rb Rb Rb, ×1, 16.23, +1.0
Rb Au Au K Au Rb Rb Au Rb Rb Rb K, ×1, 16.12, +7.3, left the framework
K Au Au Rb Rb Rb Rb Au Rb Au Rb K, ×1, 16.18, +7.9, left the framework
Rb Au Rb Au K Rb Au Au Rb Rb Rb K, ×1, 16.15, +7.7, left the framework
Rb Au Au Rb Rb Rb K Au Rb K Au Rb, ×1, 16.23, +8.1, left the framework
Rb Au Rb K Rb Rb Au Au Rb K Rb Au, ×1, 16.11, +7.3, left the framework
Rb Au Rb Rb Rb Au Au Au K K Rb Rb, ×1, 16.20, +7.3, left the framework
Rb Au Au Rb K Rb Rb Au Rb K Au Rb, ×1, 16.20, +6.9, left the framework
Rb Au Au K Rb Rb Au Au Rb Rb Rb K, ×1, 16.21, +0.2
Rb Au Rb Rb K Au Au Au Rb Rb Rb K, ×1, 16.19, +7.1, left the framework
Rb Au Au K K Rb Rb Au Rb Au Rb Rb, ×1, 16.17, +7.9, left the framework
Rb Au Au Rb K Rb Rb Au Au K Rb Rb, ×1, 16.22, +7.9, left the framework
K Au Au Rb K Rb Au Au Rb Rb Rb Rb, ×1, 16.23, +0.5
Au Au Rb Rb Rb Rb Au Au K Rb Rb K, ×1, 16.20, +8.1, left the framework
Au Au Rb Rb K Rb Au Au Rb K Rb Rb, ×1, 16.20, +7.8, left the framework
Rb Au Au K K Rb Rb Au Au Rb Rb Rb, ×1, 16.17, +8.0, left the framework
Au Au Rb K K Rb Au Au Rb Rb Rb Rb, ×1, 16.19, +7.9, left the framework
Rb Au K Rb Rb Au Au Au Rb Rb Rb K, ×1, 16.25, +7.9, left the framework
K Au Rb Rb Rb Au Au Au Rb K Rb Rb, ×1, 16.20, +7.9, left the framework
K Au Au Rb Rb Rb Rb Au Rb Rb Au K, ×1, 16.21, +7.6, left the framework
Rb Au Au Rb K Rb Rb Au Rb Au Rb K, ×1, 16.19, +7.8, left the framework
K Au Au Rb Rb K Au Au Rb Rb Rb Rb, ×1, 16.26, +1.4
K Au Rb Rb Rb Au Au Au Rb Rb Rb K, ×1, 16.22, +7.6, left the framework
K Au Au Rb Rb Rb Rb Au Rb K Au Rb, ×1, 16.21, +7.4, left the framework
Rb Au K Rb Rb Au Au Au Rb K Rb Rb, ×1, 16.22, +7.5, left the framework
Rb Au Au Rb K Rb Rb Au Au Rb Rb K, ×1, 16.17, +7.8, left the framework
Au Au Rb Rb K Rb Au Au Rb Rb Rb K, ×1, 16.17, +7.8, left the framework
K Au Rb Rb K Rb Au Au Rb Rb Rb Au, ×1, 16.15, +7.8, left the framework
Rb Au K K Rb Au Au Au Rb Rb Rb Rb, ×1, 16.23, +8.1, left the framework
K Au Au Rb Rb Rb Au Au K Rb Rb Rb, ×1, 16.25, +0.8
K Au Au K Rb Rb Rb Au Rb Rb Au Rb, ×1, 16.21, +7.3, left the framework
Rb Au Au K Au Rb Rb Au Rb K Rb Rb, ×1, 16.11, +7.3, left the framework
Rb Au Au Rb Rb K Au Au K Rb Rb Rb, ×1, 16.26, +1.6
Rb Au Rb Au K Rb Au Au Rb K Rb Rb, ×1, 16.12, +7.1, left the framework
Rb Au Rb K K Rb Au Au Rb Rb Au Rb, ×1, 16.14, +7.5, left the framework
Rb Au Au Rb Rb Rb Au Au Rb K K Rb, ×1, 16.23, +1.0
Rb Au Au K Rb Rb Au Au Rb K Rb Rb, ×1, 16.21, +0.2
Rb Au Au Rb K Rb Rb Au Rb Rb Au K, ×1, 16.20, +7.1, left the framework
Rb Au Rb Rb K Au Au Au Rb K Rb Rb, ×1, 16.19, +7.0, left the framework
Rb Au Rb Rb Rb Au Au Au K Rb Rb K, ×1, 16.23, +7.1, left the framework
Rb Au Au Rb Rb Rb K Au Rb Rb Au K, ×1, 16.23, +8.0, left the framework
Rb Au Au K Rb Rb Au Au Rb Rb K Rb, ×1, 16.23, +1.0
Rb Au Rb Rb K Rb Au Au Rb K Au Rb, ×1, 16.16, +7.6, left the framework
Rb Au Au Rb Rb Au K Au Rb Rb Rb K, ×1, 16.18, +8.0, left the framework
K Au Au K Rb Rb Rb Au Rb Au Rb Rb, ×1, 16.15, +8.0, left the framework
Rb Au Au K Rb Rb Rb Au K Rb Au Rb, ×1, 16.21, +7.8, left the framework
Rb Au Rb K K Au Au Au Rb Rb Rb Rb, ×1, 16.19, +7.4, left the framework

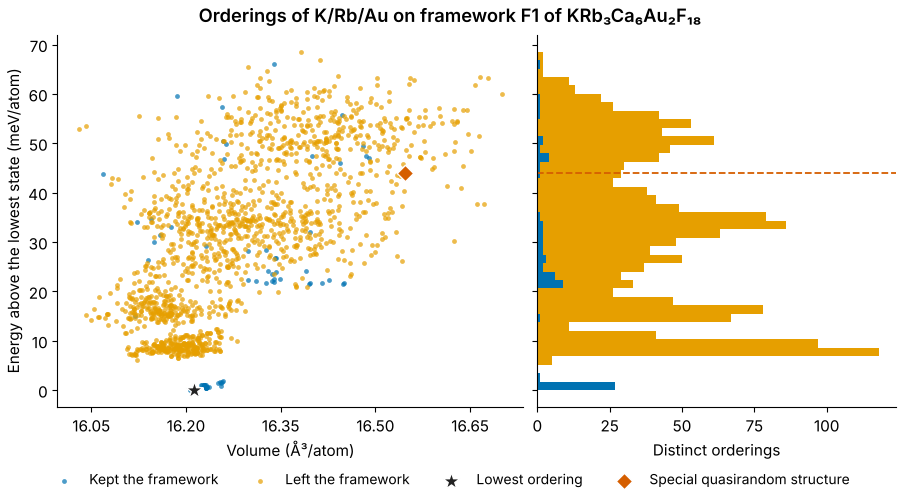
A sample of 1,560 orderings of K/Rb/Au in the 60-atom cell of framework F1, weighted towards low energies, lies from 0.0 to +68.6 meV/atom once relaxed. The special quasirandom structure lies at +44.0. In 1,489 the atoms left the framework.
